# Carrier masses and polarons: Sr6Ti3Ge2RuO18, polymorph F1

The bands are VASP's, in r²SCAN, with a Hubbard U where the polymorph has one.

The nominal charges in Sr6Ti3Ge2RuO18 are Sr +2, Ti +4, Ge +4, Ru +4 and O -2.

## Carrier masses and polarons of Sr6Ti3Ge2RuO18 (F1)

The values are those of one ordering, F1-2, which stands for 48% of the polymorph at 300 K. The other orderings are left out, and so is the scattering by disorder.

### The bands

The cell, in Å, is the one relaxed in r²SCAN+rVV10, with 60 atoms. Tensors below are in its Cartesian frame, directions in square brackets are the nearest short multiples of its vectors, within 8°, and k-points are fractions of its reciprocal vectors.

```
    4.7404    -8.1970    -0.0008
    4.7404     8.1970    -0.0008
   -3.1732     0.0000     8.9277
```

The density was found in r²SCAN+U without spin–orbit coupling, in VASP, with plane waves to 500 eV on a 4×4×3 mesh. rVV10, which serves the forces, is left out. The density didn't settle in a first try, of 22 steps, which the time below includes. The last run stopped on the change in energy, with the density's residual still at 0.026. U − J is 1.7 eV on Ru d, as fixed by matching HSE06's moment in this compound. The moments were started parallel, as in the lowest of the calculated orders that fit this cell, and the cell ended with 4.0 μB. That state is kept at every temperature. That parts the two spins' edges by 489 meV for holes and over 1.2 eV for electrons. Once heat disorders the moments both spins would count alike, which can double a band's effective density of states and add up to (k/e) ln 2 to the size of its Seebeck coefficient.

VASP printed these iterations, with the energy, its change and the residuals:

```
       N       E                     dE             d eps       ncg     rms          rms(c)
DAV:   1     0.118992567511E+05    0.11899E+05   -0.18811E+05 25870   0.289E+03
DAV:   2     0.240319640320E+04   -0.94961E+04   -0.89434E+04 24430   0.122E+03
DAV:   3    -0.431728333181E+03   -0.28349E+04   -0.26008E+04 35660   0.550E+02
DAV:   4    -0.104956058392E+04   -0.61783E+03   -0.59233E+03 39260   0.316E+02
DAV:   5    -0.113665864058E+04   -0.87098E+02   -0.85175E+02 41480   0.119E+02
DAV:   6    -0.114839756265E+04   -0.11739E+02   -0.11491E+02 41470   0.572E+01    0.784E+01
DAV:   7    -0.918724344141E+03    0.22967E+03   -0.51462E+01 38360   0.311E+01    0.719E+01
DAV:   8    -0.835828182723E+03    0.82896E+02   -0.12821E+02 37760   0.476E+01    0.454E+01
DAV:   9    -0.823022691786E+03    0.12805E+02   -0.15014E+02 39040   0.456E+01    0.421E+01
DAV:  10    -0.824517387279E+03   -0.14947E+01   -0.14075E+01 38170   0.198E+01    0.421E+01
DAV:  11    -0.823757566016E+03    0.75982E+00   -0.13348E+00 41480   0.561E+00    0.413E+01
DAV:  12    -0.824631491093E+03   -0.87393E+00   -0.11517E+01 36120   0.167E+01    0.499E+01
DAV:  13    -0.822529485641E+03    0.21020E+01   -0.21728E+01 35040   0.201E+01    0.228E+01
DAV:  14    -0.823596867501E+03   -0.10674E+01   -0.30117E+00 38560   0.102E+01    0.208E+01
DAV:  15    -0.823335749970E+03    0.26112E+00   -0.53496E-01 39270   0.413E+00    0.176E+01
DAV:  16    -0.822652349414E+03    0.68340E+00   -0.18569E+00 37330   0.938E+00    0.774E+00
DAV:  17    -0.822833012184E+03   -0.18066E+00   -0.66714E-01 37540   0.299E+00    0.825E+00
DAV:  18    -0.822827053143E+03    0.59590E-02   -0.11969E+00 37570   0.631E+00    0.634E+00
DAV:  19    -0.822728251206E+03    0.98802E-01   -0.21727E-01 36770   0.333E+00    0.559E+00
DAV:  20    -0.822740670408E+03   -0.12419E-01   -0.13052E-01 38010   0.193E+00    0.320E+00
DAV:  21    -0.822749447095E+03   -0.87767E-02   -0.25593E-02 38760   0.672E-01    0.316E+00
DAV:  22    -0.822748508013E+03    0.93908E-03   -0.15698E-03 34230   0.239E-01    0.322E+00
DAV:  23    -0.822753589340E+03   -0.50813E-02   -0.26961E-03 33770   0.249E-01    0.255E+00
DAV:  24    -0.822772959225E+03   -0.19370E-01   -0.35233E-02 35210   0.885E-01    0.211E+00
DAV:  25    -0.822755900595E+03    0.17059E-01   -0.14808E-02 37660   0.113E+00    0.142E+00
DAV:  26    -0.822754719311E+03    0.11813E-02   -0.72652E-03 37810   0.477E-01    0.113E+00
DAV:  27    -0.822755646789E+03   -0.92748E-03   -0.91712E-04 24400   0.274E-01    0.130E+00
DAV:  28    -0.822754614053E+03    0.10327E-02   -0.27026E-03 31790   0.314E-01    0.392E-01
DAV:  29    -0.822754364768E+03    0.24928E-03   -0.61977E-04 22800   0.160E-01    0.256E-01
DAV:  30    -0.822754497610E+03   -0.13284E-03   -0.81695E-04 24360   0.126E-01
   1 F= -.82275450E+03 E0= -.82275450E+03  d E =-.632511E-11  mag=     4.0000
```

Transport needs the bands' slopes within a few kT of each edge, which a uniform mesh smooths over where a valley is narrow. So the levels were found on a 6×6×6 mesh. No band bends sharply enough near an edge to need a finer spacing there. The mesh has 68 distinct k-points. 14 valence and 4 conduction levels come within 1.2 eV of the edges, and BoltzTraP2 fitted each by a Fourier series that reaches 99 Å in real space. The density, the levels and the fit took 14951 s on 60 CPUs (Intel Xeon).

These are the levels in eV that VASP returned at those k-points, beginning with the nearest to either edge. V1 is the highest valence level and C1 the lowest conduction level.

| k | V3 | V2 | V1 | C1 | C2 | C3 |
| --- | --- | --- | --- | --- | --- | --- |
| (0, 0.5, 0.5) | 5.8452 | 6.2924 | 6.3344 | 7.3777 | 7.5568 | 7.5890 |
| (0, 0, 0) | 5.8149 | 6.2392 | 6.2422 | 7.2927 | 7.5473 | 7.5547 |
| (0.5, 0.5, 0) | 5.8117 | 6.3185 | 6.3339 | 7.3675 | 7.5475 | 7.5481 |
| (0.167, 0.167, 0.333) | 5.8266 | 6.3276 | 6.3329 | 7.4624 | 7.5424 | 7.5630 |
| (0.167, 0.333, 0.333) | 5.8296 | 6.3217 | 6.3320 | 7.3882 | 7.5483 | 7.5658 |
| (0, 0.333, 0.167) | 5.8206 | 6.2817 | 6.3295 | 7.5367 | 7.5462 | 7.5821 |
| (0, 0.333, 0.5) | 5.8425 | 6.3065 | 6.3288 | 7.3967 | 7.5474 | 7.5804 |
| (0.167, 0.333, 0.167) | 5.8163 | 6.3160 | 6.3280 | 7.4805 | 7.5377 | 7.5629 |
| (0.333, 0.5, 0) | 5.8094 | 6.3038 | 6.3277 | 7.4090 | 7.5441 | 7.5517 |
| (0.167, 0.167, 0.5) | 5.8351 | 6.3232 | 6.3275 | 7.3616 | 7.5556 | 7.5666 |
| (0.333, 0.333, 0.167) | 5.8073 | 6.3204 | 6.3274 | 7.3939 | 7.5349 | 7.5477 |
| (0.167, −0.333, −0.167) | 5.8192 | 6.2535 | 6.3267 | 7.4966 | 7.5447 | 7.5664 |
| (0.167, 0.5, 0) | 5.8115 | 6.2832 | 6.3263 | 7.4966 | 7.5421 | 7.5649 |
| (0, 0.5, 0) | 5.8174 | 6.2823 | 6.3261 | 7.5359 | 7.5465 | 7.5891 |
| (0.167, 0.5, 0.333) | 5.8332 | 6.2991 | 6.3260 | 7.3758 | 7.5407 | 7.5730 |
| (0.333, 0.5, 0.167) | 5.8170 | 6.3105 | 6.3257 | 7.3706 | 7.5372 | 7.5533 |
| (0, 0.333, 0.333) | 5.8317 | 6.3104 | 6.3248 | 7.4873 | 7.5475 | 7.5706 |
| (0.167, 0.333, 0.5) | 5.8434 | 6.3034 | 6.3243 | 7.3446 | 7.5635 | 7.5802 |
| (0.333, −0.333, 0.167) | 5.8238 | 6.2795 | 6.3232 | 7.4206 | 7.5398 | 7.5651 |
| (0, 0.167, 0.333) | 5.8144 | 6.2974 | 6.3219 | 7.5288 | 7.5318 | 7.5613 |
| (0.5, 0.5, 0.167) | 5.8211 | 6.3077 | 6.3217 | 7.4073 | 7.5541 | 7.5557 |
| (0, 0.5, 0.333) | 5.8364 | 6.3005 | 6.3215 | 7.4144 | 7.5562 | 7.5791 |
| (0.167, −0.333, −0.333) | 5.8269 | 6.2734 | 6.3208 | 7.5457 | 7.5523 | 7.5891 |
| (0.333, 0.333, 0.333) | 5.8236 | 6.3117 | 6.3204 | 7.3533 | 7.5514 | 7.5537 |
| (0, 0.333, −0.333) | 5.8378 | 6.2936 | 6.3193 | 7.3536 | 7.5499 | 7.5792 |
| (0.167, 0.5, 0.167) | 5.8150 | 6.3086 | 6.3185 | 7.4133 | 7.5395 | 7.5568 |
| (0, 0.167, 0.5) | 5.8200 | 6.3137 | 6.3180 | 7.4591 | 7.5303 | 7.5509 |
| (0, 0.5, 0.167) | 5.8222 | 6.2950 | 6.3176 | 7.4954 | 7.5528 | 7.5663 |
| (0.167, 0.5, −0.167) | 5.8219 | 6.2700 | 6.3172 | 7.5463 | 7.5557 | 7.5916 |
| (0.167, −0.333, 0.333) | 5.8345 | 6.2862 | 6.3170 | 7.4141 | 7.5297 | 7.5738 |
| (0.333, 0.5, −0.167) | 5.8227 | 6.2791 | 6.3160 | 7.4995 | 7.5557 | 7.5697 |
| (0, 0.167, −0.167) | 5.8202 | 6.2675 | 6.2755 | 7.3117 | 7.5455 | 7.5608 |
| (0.333, −0.333, 0.333) | 5.8320 | 6.2759 | 6.3150 | 7.5077 | 7.5481 | 7.5709 |
| (0.333, 0.5, 0.333) | 5.8329 | 6.2951 | 6.3148 | 7.4096 | 7.5454 | 7.5676 |
| (0.167, 0.333, 0) | 5.8153 | 6.2927 | 6.3147 | 7.5337 | 7.5464 | 7.5807 |
| (0, 0.333, 0) | 5.8172 | 6.2722 | 6.3144 | 7.4769 | 7.5504 | 7.5616 |
| (0.167, 0.167, 0.167) | 5.8206 | 6.3086 | 6.3143 | 7.5280 | 7.5400 | 7.5695 |
| (0.167, −0.167, 0.333) | 5.8157 | 6.2759 | 6.3143 | 7.4762 | 7.5280 | 7.5525 |
| (0.167, 0.5, 0.5) | 5.8442 | 6.2909 | 6.3142 | 7.4124 | 7.5533 | 7.5849 |
| (0.167, 0.167, −0.333) | 5.8348 | 6.3010 | 6.3070 | 7.3143 | 7.5644 | 7.5710 |
| (0.333, 0.333, 0) | 5.8062 | 6.3083 | 6.3122 | 7.4856 | 7.5394 | 7.5616 |
| (0.333, −0.333, 0) | 5.8130 | 6.2983 | 6.3121 | 7.3820 | 7.5441 | 7.5535 |
| (0.167, −0.333, 0) | 5.8144 | 6.2673 | 6.3104 | 7.4108 | 7.5461 | 7.5555 |
| (0, 0, 0.5) | 5.7979 | 6.3098 | 6.3098 | 7.5190 | 7.5190 | 7.5576 |
| (0.167, −0.333, 0.5) | 5.8364 | 6.2998 | 6.3060 | 7.5009 | 7.5393 | 7.5722 |
| (0, 0.167, −0.333) | 5.8224 | 6.2910 | 6.3057 | 7.3577 | 7.5353 | 7.5581 |
| (0.167, −0.167, 0.5) | 5.8090 | 6.3046 | 6.3046 | 7.5328 | 7.5328 | 7.5770 |
| (0.167, −0.333, 0.167) | 5.8243 | 6.2865 | 6.3024 | 7.3735 | 7.5340 | 7.5648 |
| (0.167, 0.333, −0.333) | 5.8414 | 6.2905 | 6.3014 | 7.3797 | 7.5720 | 7.5820 |
| (0, 0.167, 0.167) | 5.8159 | 6.2643 | 6.3013 | 7.4496 | 7.5417 | 7.5506 |
| (0.5, 0.5, 0.333) | 5.8357 | 6.2908 | 6.2998 | 7.5004 | 7.5674 | 7.5677 |
| (0.167, 0.5, −0.333) | 5.8380 | 6.2858 | 6.2993 | 7.4955 | 7.5652 | 7.5800 |
| (0, 0.333, −0.167) | 5.8236 | 6.2900 | 6.2984 | 7.3895 | 7.5539 | 7.5662 |
| (0.333, 0.333, 0.5) | 5.8401 | 6.2923 | 6.2979 | 7.3901 | 7.5695 | 7.5737 |
| (0.167, 0.333, −0.167) | 5.8252 | 6.2854 | 6.2962 | 7.4685 | 7.5669 | 7.5694 |
| (0.333, 0.5, −0.333) | 5.8367 | 6.2727 | 6.2962 | 7.5598 | 7.5687 | 7.5989 |
| (0, 0, 0.333) | 5.8032 | 6.2933 | 6.2957 | 7.4407 | 7.5270 | 7.5336 |
| (0.167, −0.167, 0.167) | 5.8174 | 6.2528 | 6.2952 | 7.3816 | 7.5345 | 7.5582 |
| (0.333, −0.333, 0.5) | 5.8297 | 6.2933 | 6.2933 | 7.5572 | 7.5572 | 7.5987 |
| (0.333, 0.5, 0.5) | 5.8418 | 6.2862 | 6.2925 | 7.4978 | 7.5631 | 7.5778 |
| (0, 0, 0.167) | 5.8107 | 6.2598 | 6.2603 | 7.3369 | 7.5403 | 7.5476 |
| (0.333, 0.333, −0.167) | 5.8228 | 6.2866 | 6.2885 | 7.5481 | 7.5596 | 7.5897 |
| (0.167, 0.167, 0) | 5.8207 | 6.2869 | 6.2881 | 7.4467 | 7.5563 | 7.5591 |
| (0.167, 0.167, −0.167) | 5.8241 | 6.2827 | 6.2875 | 7.3514 | 7.5632 | 7.5673 |
| (0.5, 0.5, 0.5) | 5.8395 | 6.2873 | 6.2873 | 7.5673 | 7.5673 | 7.6020 |
| (0.167, −0.167, 0) | 5.8144 | 6.2587 | 6.2662 | 7.3401 | 7.5450 | 7.5543 |
| (0.333, 0.333, −0.333) | 5.8399 | 6.2797 | 6.2804 | 7.4788 | 7.5790 | 7.5798 |
| (0, 0.167, 0) | 5.8180 | 6.2513 | 6.2728 | 7.3519 | 7.5506 | 7.5562 |

BoltzTraP2 returned 6.3344 eV for the valence band's top and 7.2927 eV for the conduction band's bottom. Their difference is a gap of 0.958 eV, against 0.441 eV in the run that relaxed the cell, which had rVV10 and other settings, and no Hubbard term. The gap is left as it is, with no hybrid's correction.

A series can swing between its points, so 40 further k-points beside the edges were calculated and kept out of the fit:

| k | V1 calculated | V1 fitted | C1 calculated | C1 fitted |
| --- | --- | --- | --- | --- |
| (0.012, −0.017, 0.007) | 6.2424 | 6.2424 | 7.2932 | 7.2932 |
| (0.009, 0.017, −0.019) | 6.2428 | 6.2428 | 7.2930 | 7.2930 |
| (−0.032, 0.048, 0.047) | 6.2472 | 6.2462 | 7.3026 | 7.3027 |
| (−0.059, 0.127, −0.038) | 6.2542 | 6.2546 | 7.3117 | 7.3123 |
| (0.012, −0.017, 0.174) | 6.2636 | 6.2619 | 7.3385 | 7.3385 |
| (0.009, 0.017, 0.148) | 6.2585 | 6.2594 | 7.3403 | 7.3400 |
| (−0.032, 0.048, 0.214) | 6.2786 | 6.2763 | 7.3749 | 7.3745 |
| (−0.059, 0.127, 0.129) | 6.2790 | 6.2767 | 7.3679 | 7.3671 |
| (0.012, 0.15, −0.159) | 6.2724 | 6.2722 | 7.3074 | 7.3072 |
| (0.009, 0.184, −0.185) | 6.2815 | 6.2813 | 7.3147 | 7.3148 |
| (−0.032, 0.215, −0.119) | 6.2763 | 6.2780 | 7.3320 | 7.3327 |
| (−0.059, 0.294, −0.205) | 6.2979 | 6.2977 | 7.3518 | 7.3524 |
| (0.012, 0.317, 0.174) | 6.3293 | 6.3287 | 7.5359 | 7.5353 |
| (0.009, 0.351, 0.148) | 6.3292 | 6.3294 | 7.5368 | 7.5371 |
| (−0.032, 0.381, 0.214) | 6.3277 | 6.3274 | 7.5353 | 7.5345 |
| (−0.059, 0.46, 0.129) | 6.3249 | 6.3258 | 7.5386 | 7.5402 |
| (0.012, 0.483, −0.493) | 6.3342 | 6.3343 | 7.3773 | 7.3773 |
| (0.009, −0.483, 0.481) | 6.3342 | 6.3342 | 7.3777 | 7.3775 |
| (−0.032, −0.452, −0.453) | 6.3340 | 6.3335 | 7.3805 | 7.3804 |
| (−0.059, −0.373, 0.462) | 6.3312 | 6.3310 | 7.3602 | 7.3604 |
| (0.178, 0.15, 0.341) | 6.3329 | 6.3328 | 7.4607 | 7.4608 |
| (0.175, 0.184, 0.315) | 6.3332 | 6.3331 | 7.4598 | 7.4597 |
| (0.135, 0.215, 0.381) | 6.3333 | 6.3332 | 7.4252 | 7.4247 |
| (0.108, 0.294, 0.295) | 6.3307 | 6.3314 | 7.4579 | 7.4587 |
| (0.178, 0.15, −0.326) | 6.3062 | 6.3061 | 7.3140 | 7.3141 |
| (0.175, 0.184, −0.352) | 6.3088 | 6.3095 | 7.3172 | 7.3173 |
| (0.135, 0.215, −0.286) | 6.3018 | 6.3011 | 7.3231 | 7.3234 |
| (0.108, 0.294, −0.371) | 6.3168 | 6.3163 | 7.3364 | 7.3368 |
| (0.178, 0.317, 0.341) | 6.3322 | 6.3323 | 7.3841 | 7.3839 |
| (0.175, 0.351, 0.315) | 6.3309 | 6.3310 | 7.3880 | 7.3882 |
| (0.135, 0.381, 0.381) | 6.3327 | 6.3317 | 7.3737 | 7.3741 |
| (0.108, 0.46, 0.295) | 6.3263 | 6.3259 | 7.3991 | 7.3992 |
| (0.178, −0.183, 0.007) | 6.2700 | 6.2702 | 7.3464 | 7.3463 |
| (0.175, −0.149, −0.019) | 6.2656 | 6.2658 | 7.3383 | 7.3384 |
| (0.135, −0.119, 0.047) | 6.2637 | 6.2611 | 7.3290 | 7.3293 |
| (0.108, −0.04, −0.038) | 6.2513 | 6.2516 | 7.3057 | 7.3062 |
| (−0.488, 0.483, 0.007) | 6.3337 | 6.3337 | 7.3677 | 7.3677 |
| (−0.491, −0.483, −0.019) | 6.3338 | 6.3337 | 7.3675 | 7.3675 |
| (0.468, −0.452, 0.047) | 6.3314 | 6.3311 | 7.3749 | 7.3752 |
| (0.441, −0.373, −0.038) | 6.3267 | 6.3266 | 7.3754 | 7.3759 |

Over all the bands, weighted by how near each level is to its edge, the root mean square miss is 0.7 meV. The series doesn't overshoot the calculated edges.

### Valleys and band edges

A valley is a minimum of a band's distance from the gap. Minima with a barrier of under 15 meV between them count as one valley, which is placed at a point of symmetry if it holds one, and its depth is that of its lowest point. These lie within 0.3 eV of their edge. Copies are those that symmetry makes, less any that are joined in that way, and more copies or bands hold more carriers at the same energy. Each band here holds one electron to a cell, since the two spins are counted apart.

| Carriers | k | Depth (eV) | Copies | Bands |
| --- | --- | --- | --- | --- |
| holes | (0, 0.5, 0.5) | 0.000 | 1 | 1 |
| holes | (0.5, 0.5, 0) | 0.004 | 1 | 1 |
| electrons | (0, 0, 0) | 0.000 | 1 | 1 |
| electrons | (0, 0, 0.5) | 0.226 | 1 | 1 |
| electrons | (0, 0, 0.312) | 0.240 | 2 | 1 |
| electrons | (0, 0, 0.5) | 0.265 | 1 | 1 |

The highest valence band is 0.09 eV wide among the calculated points, and the lowest conduction band 0.27 eV.

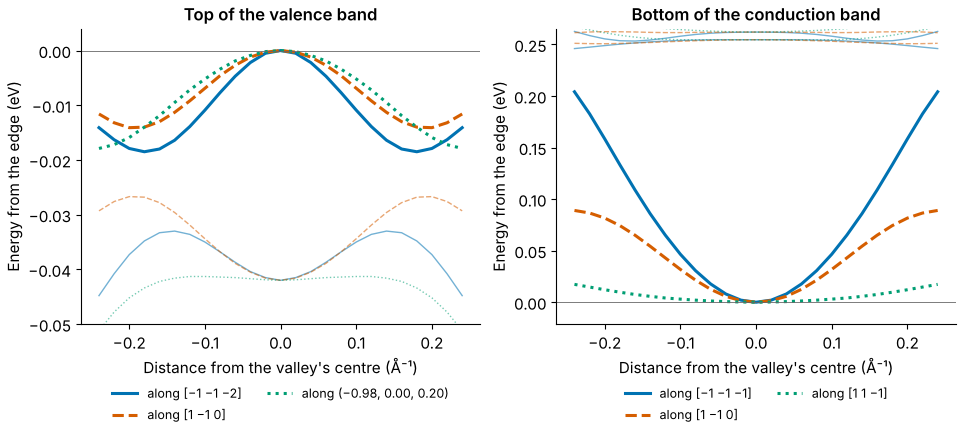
The interpolated bands of Sr6Ti3Ge2RuO18 (F1) near each edge, in r²SCAN+U, along the three principal axes of that side's conductivity. Thick lines are the band at the edge, and thin ones any of the next three that come into view. The two panels have their own scales.

The band at the holes' edge, in eV from that edge, through k = (0, 0.5, 0.5):

| Distance (Å⁻¹) | Along [−1 −1 −2] | Along [1 −1 0] | Along (−0.98, 0.00, 0.20) |
| --- | --- | --- | --- |
| −0.24 | −0.0141 | −0.0116 | −0.0179 |
| −0.22 | −0.0163 | −0.0132 | −0.0172 |
| −0.20 | −0.0179 | −0.0141 | −0.0159 |
| −0.18 | −0.0185 | −0.0140 | −0.0140 |
| −0.16 | −0.0180 | −0.0130 | −0.0119 |
| −0.14 | −0.0164 | −0.0113 | −0.0095 |
| −0.12 | −0.0139 | −0.0092 | −0.0072 |
| −0.10 | −0.0109 | −0.0069 | −0.0052 |
| −0.08 | −0.0077 | −0.0046 | −0.0034 |
| −0.06 | −0.0047 | −0.0027 | −0.0019 |
| −0.04 | −0.0022 | −0.0012 | −0.0009 |
| −0.02 | −0.0005 | −0.0003 | −0.0002 |
| 0.00 | 0.0000 | 0.0000 | 0.0000 |
| 0.02 | −0.0005 | −0.0003 | −0.0002 |
| 0.04 | −0.0022 | −0.0012 | −0.0009 |
| 0.06 | −0.0047 | −0.0027 | −0.0019 |
| 0.08 | −0.0077 | −0.0046 | −0.0034 |
| 0.10 | −0.0109 | −0.0069 | −0.0052 |
| 0.12 | −0.0139 | −0.0092 | −0.0072 |
| 0.14 | −0.0164 | −0.0113 | −0.0095 |
| 0.16 | −0.0180 | −0.0130 | −0.0119 |
| 0.18 | −0.0185 | −0.0140 | −0.0140 |
| 0.20 | −0.0179 | −0.0141 | −0.0159 |
| 0.22 | −0.0163 | −0.0132 | −0.0172 |
| 0.24 | −0.0141 | −0.0116 | −0.0179 |

Its rise is its mean move away from the gap at ±0.04 Å⁻¹, and a parabola has m/mₑ = 3.81 eV Å² × k² over that rise. These masses are the fitted series' at this one point, and the next section's average over all the warm carriers.

| Along | Rise (meV) | Mass (mₑ) |
| --- | --- | --- |
| [−1 −1 −2] | 2.20 | 2.8 |
| [1 −1 0] | 1.20 | 5.1 |
| (−0.98, 0.00, 0.20) | 0.90 | 6.8 |

The band at the electrons' edge, in eV from that edge, through k = (0, 0, 0):

| Distance (Å⁻¹) | Along [−1 −1 −1] | Along [1 −1 0] | Along [1 1 −1] |
| --- | --- | --- | --- |
| −0.24 | 0.2041 | 0.0890 | 0.0173 |
| −0.22 | 0.1827 | 0.0865 | 0.0147 |
| −0.20 | 0.1584 | 0.0816 | 0.0121 |
| −0.18 | 0.1333 | 0.0743 | 0.0097 |
| −0.16 | 0.1089 | 0.0650 | 0.0075 |
| −0.14 | 0.0859 | 0.0543 | 0.0057 |
| −0.12 | 0.0651 | 0.0430 | 0.0041 |
| −0.10 | 0.0465 | 0.0318 | 0.0030 |
| −0.08 | 0.0306 | 0.0214 | 0.0020 |
| −0.06 | 0.0177 | 0.0125 | 0.0012 |
| −0.04 | 0.0080 | 0.0057 | 0.0006 |
| −0.02 | 0.0020 | 0.0015 | 0.0002 |
| 0.00 | 0.0000 | 0.0000 | 0.0000 |
| 0.02 | 0.0020 | 0.0015 | 0.0002 |
| 0.04 | 0.0080 | 0.0057 | 0.0006 |
| 0.06 | 0.0177 | 0.0125 | 0.0012 |
| 0.08 | 0.0306 | 0.0214 | 0.0020 |
| 0.10 | 0.0465 | 0.0318 | 0.0030 |
| 0.12 | 0.0651 | 0.0430 | 0.0041 |
| 0.14 | 0.0859 | 0.0543 | 0.0057 |
| 0.16 | 0.1089 | 0.0650 | 0.0075 |
| 0.18 | 0.1333 | 0.0743 | 0.0097 |
| 0.20 | 0.1584 | 0.0816 | 0.0121 |
| 0.22 | 0.1827 | 0.0865 | 0.0147 |
| 0.24 | 0.2041 | 0.0890 | 0.0173 |

Its rises and masses are found in the same way. A rise that is smaller than the fit's miss gives only a rough mass.

| Along | Rise (meV) | Mass (mₑ) |
| --- | --- | --- |
| [−1 −1 −1] | 8.00 | 0.76 |
| [1 −1 0] | 5.70 | 1.1 |
| [1 1 −1] | 0.60 | 10 |

### Effective masses

The mass that counts for conduction averages over every valley and band that the carriers occupy. With one time τ between collisions, σ = ne²τ/m, so the calculated σ/τ and n give the tensor 1/m without any knowledge of τ.

For holes at 300 K, BoltzTraP2 returned these densities and conductivities, with σ/τ in 10¹⁶ S/(m s):

| Fermi level into the band (eV) | Holes per cm³ | xx | xy | xz | yy | yz | zz |
| --- | --- | --- | --- | --- | --- | --- | --- |
| −0.290 | 1.34×10¹⁶ | 0.0012 | 0.0000 | 0.0004 | 0.0030 | 0.0000 | 0.0032 |
| −0.270 | 2.91×10¹⁶ | 0.0026 | 0.0000 | 0.0009 | 0.0064 | 0.0000 | 0.0070 |
| −0.250 | 6.31×10¹⁶ | 0.0056 | 0.0000 | 0.0020 | 0.0140 | 0.0000 | 0.0151 |
| −0.230 | 1.37×10¹⁷ | 0.0122 | 0.0000 | 0.0044 | 0.0303 | 0.0000 | 0.0327 |
| −0.210 | 2.96×10¹⁷ | 0.0265 | 0.0000 | 0.0096 | 0.0656 | 0.0000 | 0.0709 |
| −0.190 | 6.42×10¹⁷ | 0.0574 | 0.0000 | 0.0207 | 0.1421 | 0.0000 | 0.1537 |
| −0.170 | 1.39×10¹⁸ | 0.1244 | 0.0000 | 0.0449 | 0.3079 | 0.0000 | 0.3330 |
| −0.150 | 3.01×10¹⁸ | 0.2693 | 0.0000 | 0.0972 | 0.6666 | 0.0000 | 0.7209 |
| −0.130 | 6.52×10¹⁸ | 0.5823 | 0.0000 | 0.2101 | 1.4411 | 0.0000 | 1.5584 |
| −0.110 | 1.41×10¹⁹ | 1.2551 | 0.0000 | 0.4522 | 3.1054 | 0.0000 | 3.3587 |
| −0.090 | 3.03×10¹⁹ | 2.6875 | 0.0000 | 0.9653 | 6.6465 | 0.0000 | 7.1904 |
| −0.070 | 6.45×10¹⁹ | 5.6760 | 0.0000 | 2.0254 | 14.0232 | 0.0000 | 15.1787 |

Between those rows, the 1.0×10¹⁷ holes per cm³ of a net doping of 10¹⁷ have this σ/τ, in the same unit:

```
    0.008941     0.000000     0.003230
    0.000000     0.022130     0.000000
    0.003230     0.000000     0.023930
```

Dividing by ne²/mₑ = 0.2818, also in that unit, gives 1/m in 1/mₑ:

```
    0.03173     0.00000     0.01146
    0.00000     0.07853     0.00000
    0.01146     0.00000     0.08492
```

Its principal masses are 11 along [1 1 2], 13 along [−1 1 0] and over 30 along (0.98, 0.00, −0.20). The conductivity mass of grains side by side is their harmonic mean, 15.4 mₑ. The Fermi level lies 0.238 eV from the edge, inside the gap, where one parabolic band of free electrons would hold 2.51×10¹⁵ per cm³. The density-of-states mass is therefore (1.00×10¹⁷/2.51×10¹⁵)^(2/3) = 11.7 mₑ.

With four different tenths of the k-points left out of the fit, though never the two at the edges, the conductivity mass is 15.53, 15.79, 15.40 and 15.48. Its largest change, 0.42 mₑ, is taken as the error from the sampling.

For electrons at 300 K, BoltzTraP2 returned these densities and conductivities, with σ/τ in 10¹⁶ S/(m s):

| Fermi level into the band (eV) | Electrons per cm³ | xx | xy | xz | yy | yz | zz |
| --- | --- | --- | --- | --- | --- | --- | --- |
| −0.218 | 1.19×10¹⁶ | 0.0136 | 0.0000 | 0.0171 | 0.0155 | 0.0000 | 0.0248 |
| −0.198 | 2.58×10¹⁶ | 0.0295 | 0.0000 | 0.0370 | 0.0337 | 0.0000 | 0.0539 |
| −0.178 | 5.59×10¹⁶ | 0.0639 | 0.0000 | 0.0802 | 0.0730 | 0.0000 | 0.1167 |
| −0.158 | 1.21×10¹⁷ | 0.1384 | 0.0000 | 0.1738 | 0.1582 | 0.0000 | 0.2530 |
| −0.138 | 2.63×10¹⁷ | 0.2996 | 0.0000 | 0.3765 | 0.3425 | 0.0000 | 0.5479 |
| −0.118 | 5.68×10¹⁷ | 0.6483 | 0.0000 | 0.8148 | 0.7406 | 0.0000 | 1.1856 |
| −0.098 | 1.23×10¹⁸ | 1.3999 | 0.0000 | 1.7597 | 1.5966 | 0.0000 | 2.5602 |
| −0.078 | 2.64×10¹⁸ | 3.0091 | 0.0000 | 3.7844 | 3.4208 | 0.0000 | 5.5052 |
| −0.058 | 5.64×10¹⁸ | 6.4084 | 0.0000 | 8.0677 | 7.2352 | 0.0000 | 11.7330 |
| −0.038 | 1.18×10¹⁹ | 13.3986 | 0.0000 | 16.9030 | 14.9128 | 0.0000 | 24.5679 |
| −0.018 | 2.42×10¹⁹ | 27.0840 | 0.0000 | 34.3049 | 29.3002 | 0.0000 | 49.8054 |
| +0.002 | 4.70×10¹⁹ | 51.8643 | 0.0000 | 66.1566 | 53.2156 | 0.0000 | 95.8636 |
| +0.022 | 8.59×10¹⁹ | 92.3447 | 0.0000 | 119.0790 | 86.5686 | 0.0000 | 172.0510 |

Between those rows, the 1.0×10¹⁷ electrons per cm³ of a net doping of 10¹⁷ have this σ/τ, in the same unit:

```
    0.1142     0.0000     0.1435
    0.0000     0.1305     0.0000
    0.1435     0.0000     0.2087
```

Dividing by ne²/mₑ = 0.2818, also in that unit, gives 1/m in 1/mₑ:

```
    0.405     0.000     0.509
    0.000     0.463     0.000
    0.509     0.000     0.741
```

Its principal masses are 0.90 along [1 1 1], 2.2 along [−1 1 0] and 27 along [1 1 −1]. The conductivity mass of grains side by side is their harmonic mean, 1.86 mₑ. The Fermi level lies 0.163 eV from the edge, inside the gap, where one parabolic band of free electrons would hold 4.53×10¹⁶ per cm³. The density-of-states mass is therefore (1.00×10¹⁷/4.53×10¹⁶)^(2/3) = 1.70 mₑ.

With four different tenths of the k-points left out of the fit, though never the two at the edges, the conductivity mass is 1.859, 1.869, 1.861 and 1.838. Its largest change, 0.027 mₑ, is taken as the error from the sampling. BoltzTraP2's four fits and sums, for both carriers, took 18 s on 4 CPUs (Intel Xeon).

Hotter carriers reach further from the edge, where a band is no longer a parabola and other valleys begin:

| Carriers | T (K) | Lightest | Middle | Heaviest | Conductivity mass | Density-of-states mass |
| --- | --- | --- | --- | --- | --- | --- |
| holes | 300 | 11.5 | 12.7 | over 30 | 15.4 | 11.7 |
| holes | 600 | 20.3 | 22.7 | over 30 | 26.8 | 7.97 |
| holes | 900 | 29.4 | over 30 | over 30 | over 30 | 6.01 |
| electrons | 300 | 0.902 | 2.16 | 27.1 | 1.86 | 1.70 |
| electrons | 600 | 1.24 | 5.05 | over 30 | 2.94 | 1.98 |
| electrons | 900 | 1.90 | 9.89 | over 30 | 4.71 | 2.19 |

### Polarons

A carrier in a polar crystal polarises the ions round it, and drags that cloud along. The coupling comes from the gap between the electronic permittivity ε∞ and the static one ε₀, which were calculated with the infrared response:

```
    4.826     0.000    -0.017
    0.000     4.908     0.000
   -0.017     0.000     4.993
```

```
   32.836     0.000     1.431
    0.000    34.670     0.000
    1.431     0.000    33.708
```

For long waves along x, y and z the longitudinal modes are the zeros of ε(ω), and each contributes a part of 1/ε∞ − 1/ε₀, here divided by three for the mean over the directions. The strongest are:

| Wave along | Energy (meV) | Frequency (THz) | Part of 1/ε∞ − 1/ε₀ |
| --- | --- | --- | --- |
| z | 99.4 | 24.03 | 0.0300 |
| x | 97.7 | 23.61 | 0.0253 |
| y | 99.6 | 24.09 | 0.0214 |
| x | 102.3 | 24.74 | 0.0149 |
| x | 57.5 | 13.90 | 0.0085 |
| z | 98.9 | 23.91 | 0.0083 |
| z | 57.7 | 13.96 | 0.0083 |
| y | 97.7 | 23.62 | 0.0068 |
| y | 57.4 | 13.89 | 0.0061 |
| y | 102.5 | 24.77 | 0.0045 |
| y | 104.0 | 25.15 | 0.0044 |
| y | 101.1 | 24.44 | 0.0026 |
| y | 63.0 | 15.23 | 0.0026 |
| y | 62.2 | 15.05 | 0.0021 |
| x | 62.9 | 15.21 | 0.0020 |
| z | 61.5 | 14.86 | 0.0017 |
| z | 59.6 | 14.41 | 0.0014 |
| x | 66.5 | 16.08 | 0.0013 |
| y | 57.1 | 13.80 | 0.0013 |
| z | 62.4 | 15.09 | 0.0013 |
| x | 21.9 | 5.30 | 0.0012 |
| y | 21.6 | 5.23 | 0.0012 |
| x | 101.6 | 24.57 | 0.0011 |
| z | 21.6 | 5.22 | 0.0011 |
| x | 59.5 | 14.39 | 0.0011 |
| y | 60.3 | 14.57 | 0.0010 |
| z | 101.7 | 24.60 | 0.0010 |
| x | 61.3 | 14.83 | 0.0009 |
| y | 96.8 | 23.42 | 0.0009 |
| z | 60.2 | 14.56 | 0.0007 |

All of them add up to 0.1741. They are replaced by the one phonon that a slow carrier would absorb as often, which is 74.9 meV at 300 K.

For holes, with their conductivity mass at 300 K, Fröhlich's coupling is α = (1/ε∞ − 1/ε₀) √(m Ry/ħω) = 0.1741 × √(15.4 × 13.606/0.0749) = 9.20. Feynman's model ties the carrier by a spring to a second particle that stands for the cloud, and chooses its two frequencies v and w, in units of ω, to make the energy least. At 0 K they are 10.35 and 1.26, which binds the polaron by 889 meV. At 300 K the free energy is least for 12.62 and 1.35. The length √(ħ/mω) is 2.6 Å, so the radius is 2.6 × √(3v/(2(v² − w²))) = 0.89 Å. That is under 5 Å, no more than a few bonds, so the continuum fails: its binding isn't to be believed, and its mass and mobility aren't given. Such a carrier is likely to trap itself on one site and move by hopping.

For electrons, with their conductivity mass at 300 K, Fröhlich's coupling is α = (1/ε∞ − 1/ε₀) √(m Ry/ħω) = 0.1741 × √(1.86 × 13.606/0.0749) = 3.20. Feynman's model ties the carrier by a spring to a second particle that stands for the cloud, and chooses its two frequencies v and w, in units of ω, to make the energy least. At 0 K they are 3.46 and 2.52, which binds the polaron by 252 meV. At 300 K the free energy is least for 4.09 and 2.43. The length √(ħ/mω) is 7.4 Å, so the radius is 7.4 × √(3v/(2(v² − w²))) = 5.6 Å. That is only a few atoms, so the continuum is marginal. The mass rises by a factor of about (v/w)² = 2.83, and Hellwarth and Biaggio's formula gives a mobility of 4.3 cm²/(V s).

| Carriers | T (K) | Phonon (meV) | α | v | w | Radius (Å) | Mobility (cm²/(V s)) |
| --- | --- | --- | --- | --- | --- | --- | --- |
| holes | 300 | 74.9 | 9.20 | 12.62 | 1.35 | 0.89 | none |
| holes | 600 | 79.1 | 8.95 | 13.62 | 2.14 | 0.84 | none |
| holes | 900 | 79.9 | 8.91 | 15.31 | 3.41 | 0.80 | none |
| electrons | 300 | 74.9 | 3.20 | 4.09 | 2.43 | 5.6 | 4.3 |
| electrons | 600 | 79.1 | 3.12 | 6.00 | 3.90 | 4.7 | none |
| electrons | 900 | 79.9 | 3.10 | 8.12 | 5.66 | 4.3 | none |

The model takes one round, parabolic band, with its mass at 300 K in every row, and one phonon, and leaves out the short-range pull of the lattice, which can trap a carrier even where the radius is large.

### The undoped crystal, and its dopants

A band holds carriers as N = 2(m kT/2πħ²)^(3/2) levels at its edge would, with m the density-of-states mass above. Heat then excites nᵢ = √(N_c N_v) exp(−E_g/2kT) of each kind. The gap is 0.958 eV, as these bands have it, and is kept at its value for atoms at rest.

| T (K) | N_c (per cm³) | N_v (per cm³) | E_g/2kT | nᵢ (per cm³) | Fermi level above the valence top (eV) |
| --- | --- | --- | --- | --- | --- |
| 300 | 5.54×10¹⁹ | 1.00×10²¹ | 18.54 | 2.10×10¹² | 0.517 |
| 600 | 1.97×10²⁰ | 1.60×10²¹ | 9.27 | 5.30×10¹⁶ | 0.533 |
| 900 | 4.23×10²⁰ | 1.92×10²¹ | 6.18 | 1.87×10¹⁸ | 0.538 |

A singly charged acceptor that kept the band's shape would hold one of its holes as a hydrogen atom does. With the mean static permittivity of 33.74, it is bound by 13.606 eV × 15.4/33.74² = 184 meV, at a radius of 0.529 Å × 33.74/15.4 = 1.2 Å. That is under 5 Å, too small for this picture, so the real level depends on the dopant and is likely to be deep.

A singly charged donor that kept the band's shape would hold one of its electrons as a hydrogen atom does. With the mean static permittivity of 33.74, it is bound by 13.606 eV × 1.86/33.74² = 22.3 meV, at a radius of 0.529 Å × 33.74/1.86 = 9.6 Å. The band is far from round, and a carrier that can't spread along one axis is bound more tightly, so this is rough.

Doping fills the band, which moves the absorption edge up once the Fermi level is inside it, and the free carriers reflect light below their plasma energy ħ√((σ/τ)/(ε_vac ε∞)), where ε_vac is the vacuum's permittivity. Carriers with a mass over 3 are left out. With a mean ε∞ of 4.91, at 300 K:

| Carriers | Per cm³ | Fermi level into the band (eV) | Mean σ/τ (10¹⁶ S/(m s)) | Plasma energy (eV) |
| --- | --- | --- | --- | --- |
| electrons | 10¹⁸ | −0.104 | 1.51 | 0.0123 |
| electrons | 10¹⁹ | −0.043 | 14.9 | 0.0386 |
| electrons | 10²⁰ | +0.027 | 134 | 0.116 |
| electrons | 10²¹ | +0.177 | 562 | 0.237 |

### The Hall effect

With one kind of carrier alone, a Hall measurement gives n/r in place of the carriers' density n. With one time between collisions, the factor r is 1 for a single parabolic band, and departs from it where bands are warped or where light and heavy carriers conduct together. The sums were taken on a mesh of 63×63×55. For each carrier, S is the sum of v²(−∂f/∂E) along an axis, in 1/mₑ, and A is that of the slopes times the band's curvature in the plane of two axes, in 1/mₑ². For a field along axis 3, r₃ = A₁₂/(S₁S₂), and likewise for the others. None is given where the carriers would have to move along an axis with a mass over 3, since they would hop. A time that changes with energy would raise r. The fit and these sums took 7 s on 16 CPUs (Intel Xeon).

For electrons, axes 1, 2 and 3 lie along [−1 −1 −1], [1 −1 0] and [1 1 −1].

| T (K) | Per cm³ | S₁ | S₂ | S₃ | A₂₃ | A₁₃ | A₁₂ | r₃ |
| --- | --- | --- | --- | --- | --- | --- | --- | --- |
| 300 | 10¹⁷ | 1.109 | 0.4631 | 0.03691 | 0.02548 | 0.04299 | 0.5396 | 1.05 |
| 300 | 10¹⁹ | 1.103 | 0.4492 | 0.03562 | 0.02428 | 0.04127 | 0.5208 | 1.05 |
| 300 | 10²⁰ | 1.058 | 0.3429 | 0.02610 | 0.01607 | 0.02889 | 0.3822 | 1.05 |
| 600 | 10¹⁷ | 0.8073 | 0.1981 | 0.01640 | 0.009055 | 0.01576 | 0.2123 | 1.33 |
| 600 | 10¹⁹ | 0.8030 | 0.1944 | 0.01612 | 0.008827 | 0.01538 | 0.2077 | 1.33 |
| 600 | 10²⁰ | 0.7648 | 0.1643 | 0.01385 | 0.007049 | 0.01237 | 0.1709 | 1.36 |
| 900 | 10¹⁷ | 0.5266 | 0.1013 | 0.009899 | 0.004171 | 0.007151 | 0.09984 | 1.87 |
| 900 | 10¹⁹ | 0.5237 | 0.1001 | 0.009813 | 0.004105 | 0.007036 | 0.09837 | 1.88 |
| 900 | 10²⁰ | 0.4982 | 0.08965 | 0.009102 | 0.003560 | 0.006078 | 0.08608 | 1.93 |

### Limits

A mass's error bar is its largest change when a tenth of the k-points is left out of the fit. That covers the sampling alone, and not the functional or the model. Along [1 1 −1] the electrons' mass is over 3, so their motion that way would be by hopping, and band transport's values along it aren't to be believed. Two of the holes' bands meet within 0.1 eV of the edge. The series rounds such a crossing, which can move the mass by more than its error bar. Spin–orbit coupling is left out of F1-2, though heavy elements make up much of a band edge in the run that relaxed the cell, so that side's mass is uncertain. Any open shell's filling is the one in which the run settled, and wasn't compared with others. No Boltzmann mobility is given. Moments that heat has disordered would scatter the carriers and change their bands, which this calculation leaves out. Whether the crystal can be doped is a question for its defects.
